# The search for the structures of K2TlAgHg2Sb6O18

The nominal charges in K2TlAgHg2Sb6O18 are K +1, Tl +1, Ag +1, Hg +1, Sb +5 and O -2. A search relaxed 30789 starts, in cells of up to 60 atoms, and found 3443 distinct states, numbered from the lowest. These energies come from a learned interatomic potential, not from DFT, and are for static structures at zero pressure. They are in meV per atom above the lowest state. A structure is given by its space group, its conventional cell in Å and degrees, and one atom of each site, with its Wyckoff position and fractional coordinates. Wave vectors and meshes refer to the primitive cell that was calculated, which isn't always the one printed. An atom's neighbours are those within 1.2 times the distance of its nearest, with each distance scaled by the two atoms' covalent radii, and any within the sum of those radii.

## The course of the search

Of the states, 249 lie within 5 meV/atom of the lowest, 769 within 10, 1470 within 25, 1821 within 50 and 1942 within 100. After the first search, 3 more lineages each began from starts of their own, and then all were merged. Before the merger the first search ended at +0.7 meV/atom, and the others at +2.2, +1.8 and +12.4. No start reached the lowest state directly: it came from changing or reordering another, so a lower state may well exist. Within 50 meV/atom of it, starts reached 1798 states, 1341 of them only once and 145 twice. By the Chao1 estimate about 6154 more in that range were missed.

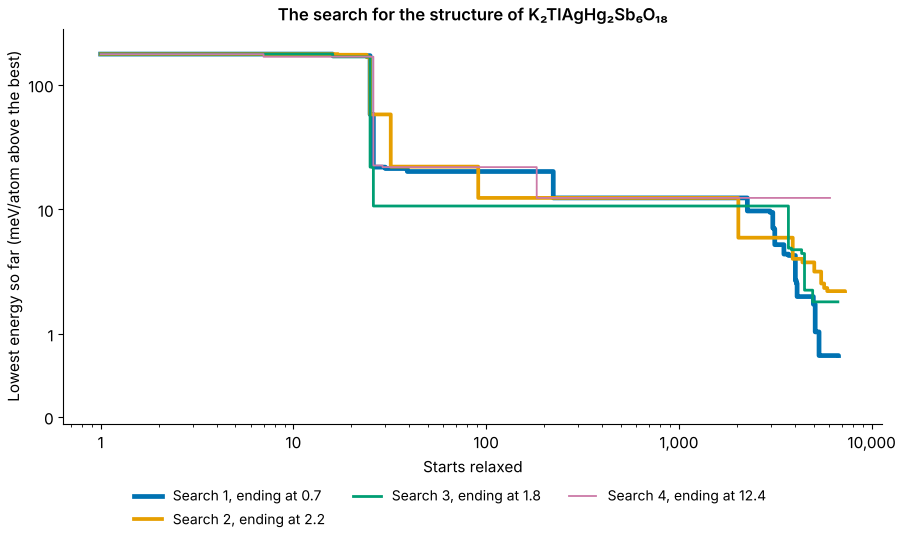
The lowest energy against the number of starts in 4 independent searches, which ended at 0.7, 2.2, 1.8 and 12.4 meV/atom above the lowest state. They were then merged, and 3,960 more starts, not shown, lowered it by 0.7 meV/atom. The energy axis is linear up to 1 meV/atom and logarithmic above.

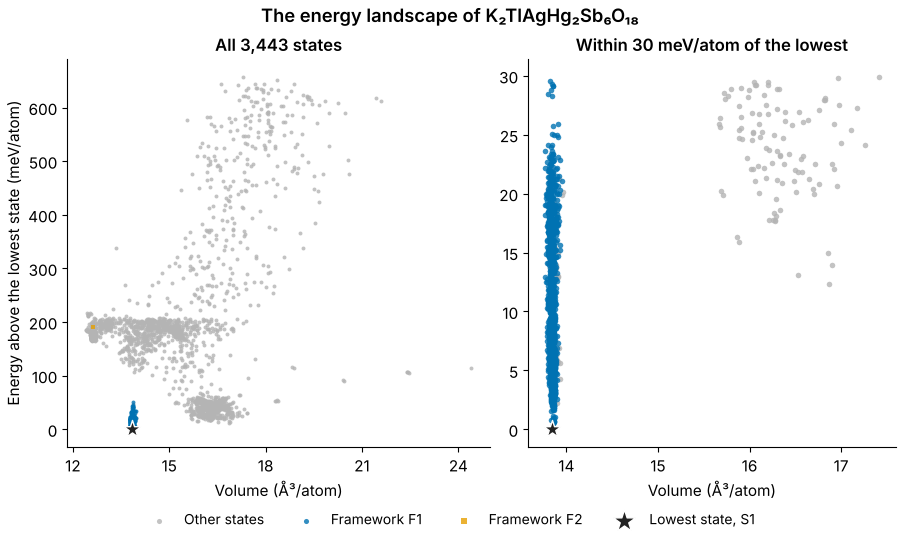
The energy and volume of the 3,443 states that the search relaxed fully, of which 1,527 lie within 30 meV/atom of the lowest. The lowest, S1, has space group P1 and 13.85 Å³/atom. Only the lower starts were followed to the end, so high states are under-counted. A framework's colour marks any state that loosely matches its geometry, in a cell of any size.

## The low-lying structures

S1, with 60 atoms in the cell that was calculated:
P1; a 7.335, b 10.320, c 12.665, α 114.0, β 106.8, γ 90.1
K 0.237 0.094 0.475
K 0.954 0.806 0.327
K 0.766 0.619 0.530
K 0.623 0.478 0.673
Tl 0.503 0.728 0.321
Tl 0.187 0.405 0.685
Ag 0.582 0.437 0.161
Ag 0.716 0.139 0.009
Hg 0.482 0.297 0.904
Hg 0.326 0.169 0.008
Hg 0.053 0.027 0.116
Hg 0.935 0.917 0.883
Sb 0.905 0.288 0.834
Sb 0.068 0.456 0.165
Sb 0.228 0.629 0.000
Sb 0.734 0.627 0.001
Sb 0.568 0.954 0.166
Sb 0.740 0.123 0.500
Sb 0.904 0.290 0.334
Sb 0.410 0.293 0.335
Sb 0.239 0.623 0.500
Sb 0.402 0.788 0.833
Sb 0.568 0.956 0.666
Sb 0.076 0.959 0.666
O 0.980 0.693 0.999
O 0.988 0.297 0.000
O 0.848 0.559 0.129
O 0.111 0.436 0.873
O 0.714 0.425 0.872
O 0.242 0.562 0.127
O 0.480 0.557 0.999
O 0.477 0.944 0.000
O 0.615 0.685 0.871
O 0.353 0.816 0.136
O 0.745 0.815 0.130
O 0.219 0.679 0.864
O 0.658 0.366 0.334
O 0.654 0.971 0.333
O 0.528 0.231 0.464
O 0.781 0.101 0.202
O 0.399 0.105 0.200
O 0.918 0.227 0.462
O 0.149 0.207 0.317
O 0.165 0.609 0.332
O 0.285 0.348 0.201
O 0.034 0.475 0.465
O 0.415 0.478 0.464
O 0.895 0.350 0.204
O 0.323 0.030 0.665
O 0.323 0.637 0.666
O 0.195 0.900 0.797
O 0.456 0.764 0.537
O 0.062 0.767 0.535
O 0.579 0.899 0.798
O 0.830 0.891 0.682
O 0.832 0.277 0.667
O 0.950 0.014 0.535
O 0.689 0.146 0.794
O 0.082 0.146 0.797
O 0.569 0.009 0.534
K has 6 O at 2.56–2.78 Å; Tl has 5 or 6 O at 2.49–2.97 Å (uncounted ones from 3.06); Ag has 6 O at 2.47–2.82 Å; Hg has 3 or 6 O at 2.33–2.87 Å (uncounted ones from 2.97); Sb has 6 O at 1.94–2.03 Å.
Volume 13.85 Å³/atom. Energy 0.0 meV/atom.
By those neighbours, the K polyhedra share corners with one another and form chains; no two Tl share an anion; the Ag polyhedra share corners with one another and form isolated groups; the Hg polyhedra share corners with one another and form isolated groups; the Sb polyhedra share corners with one another and form a three-dimensional network. All the bonds between cations and anions together form a three-dimensional network.

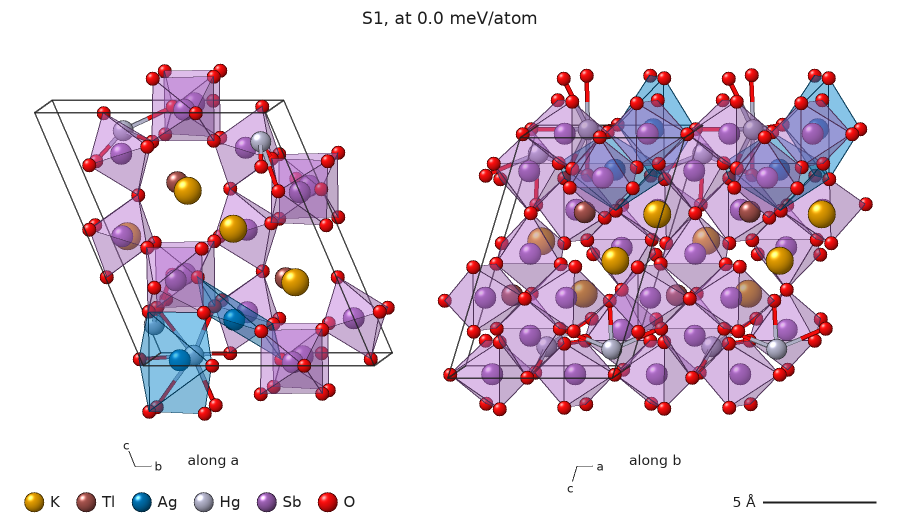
S1, at 0.0 meV/atom, seen along a (left) and along b (right), with its conventional cell outlined. Polyhedra are drawn round Ag and Sb, and the bonds of K and Tl are left out.

S2, with 60 atoms in the cell that was calculated:
P1; a 7.296, b 10.389, c 12.646, α 65.7, β 73.7, γ 90.0
K 0.524 0.146 0.221
K 0.025 0.616 0.220
K 0.332 0.461 0.073
K 0.831 0.449 0.073
Tl 0.304 0.825 0.413
Tl 0.805 0.745 0.413
Ag 0.852 0.452 0.575
Ag 0.352 0.956 0.576
Hg 0.149 0.877 0.830
Hg 0.893 0.163 0.715
Hg 0.394 0.105 0.716
Hg 0.650 0.277 0.830
Sb 0.170 0.283 0.914
Sb 0.345 0.454 0.579
Sb 0.018 0.621 0.743
Sb 0.518 0.619 0.743
Sb 0.845 0.951 0.579
Sb 0.011 0.119 0.245
Sb 0.679 0.285 0.412
Sb 0.179 0.287 0.412
Sb 0.511 0.619 0.245
Sb 0.670 0.787 0.914
Sb 0.341 0.949 0.079
Sb 0.841 0.955 0.079
O 0.269 0.688 0.744
O 0.255 0.301 0.745
O 0.529 0.554 0.616
O 0.010 0.435 0.874
O 0.409 0.418 0.871
O 0.138 0.569 0.607
O 0.769 0.552 0.744
O 0.755 0.937 0.745
O 0.509 0.675 0.874
O 0.029 0.813 0.616
O 0.638 0.807 0.607
O 0.909 0.694 0.871
O 0.926 0.358 0.416
O 0.942 0.968 0.413
O 0.185 0.227 0.284
O 0.670 0.094 0.541
O 0.047 0.101 0.553
O 0.801 0.227 0.282
O 0.426 0.210 0.416
O 0.442 0.602 0.413
O 0.170 0.349 0.541
O 0.685 0.473 0.284
O 0.301 0.474 0.282
O 0.547 0.329 0.553
O 0.591 0.023 0.076
O 0.593 0.632 0.079
O 0.848 0.896 0.947
O 0.330 0.761 0.216
O 0.724 0.763 0.207
O 0.454 0.886 0.952
O 0.091 0.885 0.076
O 0.093 0.273 0.079
O 0.830 0.006 0.216
O 0.349 0.140 0.947
O 0.954 0.146 0.952
O 0.224 0.013 0.207
K has 6 O at 2.56–2.72 Å; Tl has 6 O at 2.53–3.03 Å; Ag has 6 O at 2.52–2.70 Å; Hg has 3 O at 2.34–2.65 Å; Sb has 6 O at 1.94–2.04 Å.
Volume 13.86 Å³/atom. Energy +0.4 meV/atom.
By those neighbours, the K polyhedra share corners with one another and form chains; the Tl polyhedra share corners with one another and form chains; no two Ag share an anion; no two Hg share an anion; the Sb polyhedra share corners with one another and form a three-dimensional network. All the bonds between cations and anions together form a three-dimensional network.

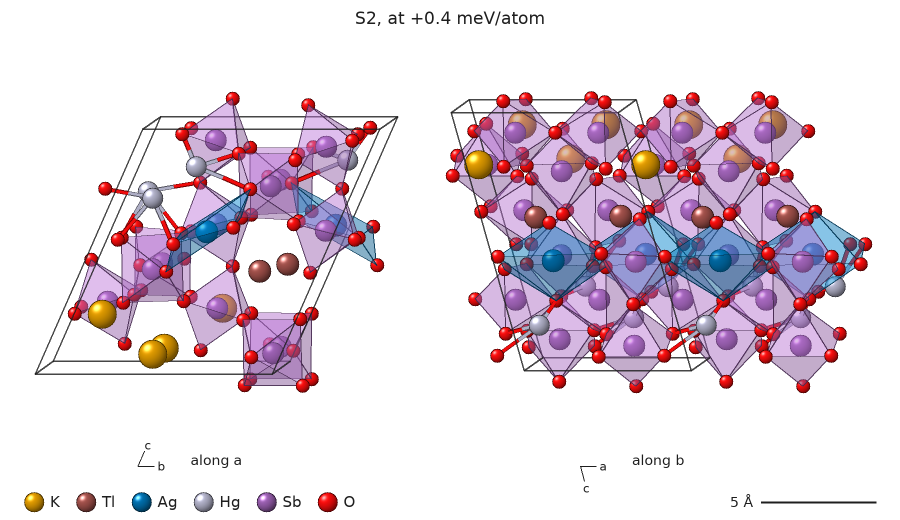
S2, at +0.4 meV/atom, seen along a (left) and along b (right), with its conventional cell outlined. Polyhedra are drawn round Ag and Sb, and the bonds of K and Tl are left out.

S3, with 60 atoms in the cell that was calculated:
Cc; a 23.105, b 10.381, c 7.299, α 90.0, β 108.1, γ 90.0
K 4a 0.608 0.236 0.742
K 4a 0.533 0.010 0.432
Tl 4a 0.705 0.459 0.707
Ag 4a 0.785 0.754 0.421
Hg 4a 0.913 0.803 0.607
Hg 4a 0.854 0.032 0.855
Sb 4a 0.954 0.752 0.086
Sb 4a 0.787 0.749 0.910
Sb 4a 0.869 0.502 0.736
Sb 4a 0.619 0.251 0.246
Sb 4a 0.703 0.998 0.078
Sb 4a 0.536 0.497 0.415
O 4a 0.869 0.432 0.985
O 4a 0.870 0.819 0.993
O 4a 0.804 0.623 0.118
O 4a 0.932 0.638 0.846
O 4a 0.934 0.620 0.246
O 4a 0.802 0.626 0.723
O 4a 0.705 0.926 0.332
O 4a 0.703 0.316 0.328
O 4a 0.638 0.124 0.458
O 4a 0.773 0.115 0.207
O 4a 0.768 0.126 0.587
O 4a 0.639 0.123 0.074
O 4a 0.535 0.431 0.666
O 4a 0.536 0.821 0.661
O 4a 0.971 0.128 0.799
O 4a 0.603 0.621 0.538
O 4a 0.602 0.627 0.927
O 4a 0.972 0.125 0.408
K has 6 O at 2.54–2.71 Å; Tl has 5 O at 2.49–2.83 Å; Ag has 6 O at 2.50–2.74 Å; Hg has 3 O at 2.32–2.69 Å; Sb has 6 O at 1.93–2.05 Å.
Volume 13.87 Å³/atom. Energy +0.6 meV/atom.
By those neighbours, the K polyhedra share corners with one another and form chains; no two Tl share an anion; no two Ag share an anion; no two Hg share an anion; the Sb polyhedra share corners with one another and form a three-dimensional network. All the bonds between cations and anions together form a three-dimensional network.

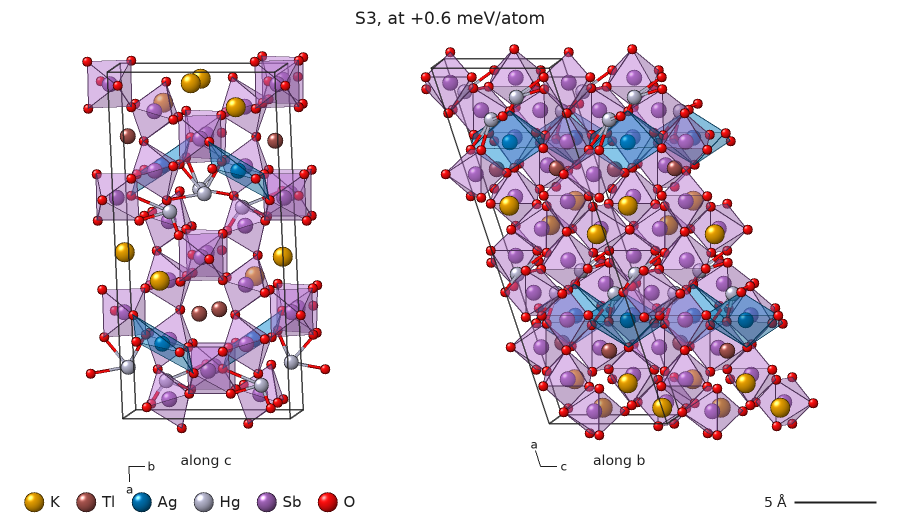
S3, at +0.6 meV/atom, seen along c (left) and along b (right), with its conventional cell outlined. Polyhedra are drawn round Ag and Sb, and the bonds of K and Tl are left out.

S4, with 60 atoms in the cell that was calculated:
Cc; a 23.110, b 10.381, c 7.299, α 90.0, β 108.1, γ 90.0
K 4a 0.609 0.236 0.748
K 4a 0.535 0.004 0.427
Tl 4a 0.706 0.459 0.715
Ag 4a 0.787 0.754 0.429
Hg 4a 0.914 0.803 0.615
Hg 4a 0.855 0.032 0.863
Sb 4a 0.955 0.752 0.095
Sb 4a 0.788 0.749 0.919
Sb 4a 0.870 0.501 0.745
Sb 4a 0.621 0.251 0.254
Sb 4a 0.704 0.998 0.086
Sb 4a 0.538 0.497 0.423
O 4a 0.870 0.432 0.994
O 4a 0.871 0.819 0.002
O 4a 0.805 0.623 0.127
O 4a 0.933 0.638 0.854
O 4a 0.936 0.619 0.255
O 4a 0.803 0.625 0.731
O 4a 0.706 0.926 0.340
O 4a 0.705 0.316 0.336
O 4a 0.639 0.123 0.465
O 4a 0.774 0.115 0.216
O 4a 0.769 0.126 0.595
O 4a 0.640 0.123 0.082
O 4a 0.536 0.431 0.674
O 4a 0.538 0.820 0.667
O 4a 0.973 0.128 0.808
O 4a 0.605 0.620 0.546
O 4a 0.603 0.627 0.935
O 4a 0.973 0.125 0.416
K has 6 O at 2.55–2.71 Å; Tl has 5 O at 2.50–2.83 Å; Ag has 6 O at 2.50–2.73 Å; Hg has 3 O at 2.32–2.68 Å; Sb has 6 O at 1.94–2.05 Å.
Volume 13.87 Å³/atom. Energy +0.6 meV/atom.
By those neighbours, the K polyhedra share corners with one another and form chains; no two Tl share an anion; no two Ag share an anion; no two Hg share an anion; the Sb polyhedra share corners with one another and form a three-dimensional network. All the bonds between cations and anions together form a three-dimensional network.

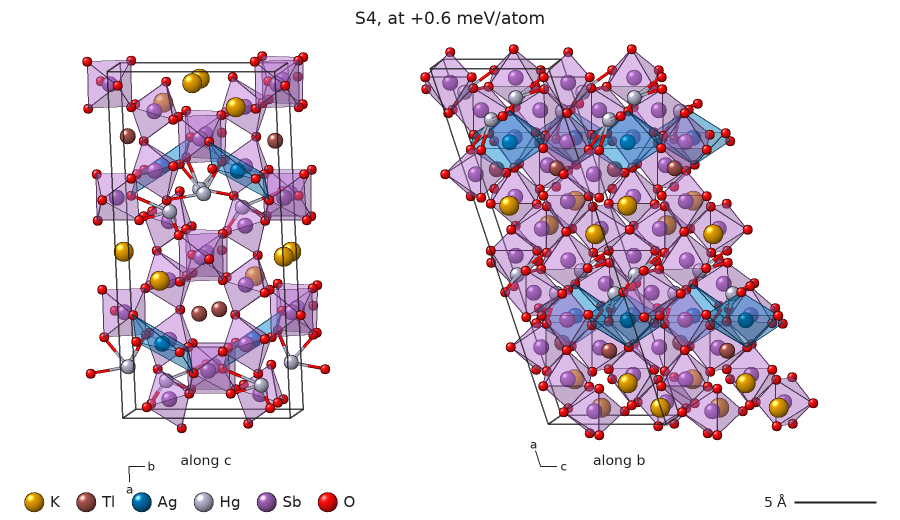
S4, at +0.6 meV/atom, seen along c (left) and along b (right), with its conventional cell outlined. Polyhedra are drawn round Ag and Sb, and the bonds of K and Tl are left out.

S5, with 60 atoms in the cell that was calculated:
Cc; a 23.117, b 10.381, c 7.299, α 90.0, β 108.2, γ 90.0
K 4a 0.611 0.236 0.738
K 4a 0.537 0.991 0.393
Tl 4a 0.708 0.460 0.707
Ag 4a 0.788 0.753 0.421
Hg 4a 0.915 0.804 0.608
Hg 4a 0.857 0.032 0.854
Sb 4a 0.956 0.752 0.088
Sb 4a 0.790 0.749 0.911
Sb 4a 0.872 0.501 0.738
Sb 4a 0.622 0.250 0.246
Sb 4a 0.706 0.998 0.078
Sb 4a 0.539 0.497 0.416
O 4a 0.872 0.432 0.987
O 4a 0.872 0.819 0.995
O 4a 0.807 0.624 0.120
O 4a 0.934 0.639 0.847
O 4a 0.938 0.619 0.249
O 4a 0.804 0.625 0.724
O 4a 0.708 0.926 0.331
O 4a 0.706 0.316 0.330
O 4a 0.640 0.122 0.456
O 4a 0.775 0.115 0.207
O 4a 0.771 0.125 0.587
O 4a 0.642 0.124 0.074
O 4a 0.538 0.431 0.666
O 4a 0.539 0.821 0.656
O 4a 0.974 0.128 0.800
O 4a 0.606 0.620 0.538
O 4a 0.605 0.627 0.926
O 4a 0.975 0.125 0.408
K has 6 O at 2.56–2.71 Å; Tl has 5 O at 2.49–2.83 Å; Ag has 6 O at 2.51–2.72 Å; Hg has 3 O at 2.31–2.69 Å; Sb has 6 O at 1.93–2.04 Å.
Volume 13.87 Å³/atom. Energy +0.7 meV/atom.
By those neighbours, the K polyhedra share corners with one another and form chains; no two Tl share an anion; no two Ag share an anion; no two Hg share an anion; the Sb polyhedra share corners with one another and form a three-dimensional network. All the bonds between cations and anions together form a three-dimensional network.

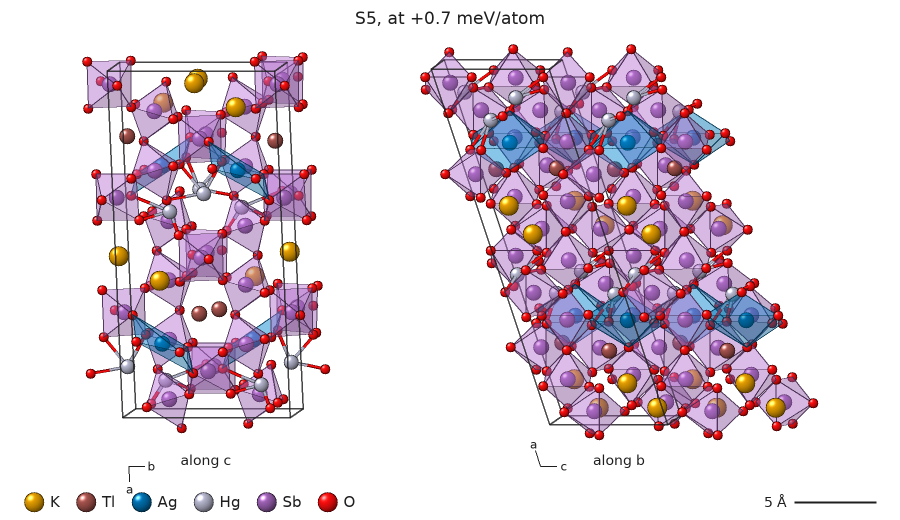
S5, at +0.7 meV/atom, seen along c (left) and along b (right), with its conventional cell outlined. Polyhedra are drawn round Ag and Sb, and the bonds of K and Tl are left out.

S6, with 60 atoms in the cell that was calculated:
P1; a 7.329, b 10.347, c 12.639, α 66.0, β 73.5, γ 89.9
K 0.292 0.851 0.004
K 0.711 0.851 0.001
K 0.936 0.038 0.146
K 0.081 0.209 0.838
Tl 0.686 0.165 0.336
Tl 0.284 0.517 0.630
Ag 0.765 0.879 0.494
Ag 0.089 0.199 0.333
Hg 0.558 0.710 0.747
Hg 0.406 0.430 0.217
Hg 0.796 0.586 0.641
Hg 0.286 0.317 0.452
Sb 0.251 0.380 0.003
Sb 0.921 0.549 0.170
Sb 0.081 0.713 0.836
Sb 0.755 0.386 0.998
Sb 0.588 0.715 0.334
Sb 0.255 0.884 0.502
Sb 0.422 0.048 0.169
Sb 0.092 0.714 0.337
Sb 0.921 0.050 0.667
Sb 0.584 0.214 0.837
Sb 0.757 0.383 0.501
Sb 0.425 0.048 0.669
O 0.504 0.062 0.002
O 0.494 0.451 0.016
O 0.097 0.649 0.211
O 0.927 0.868 0.796
O 0.317 0.849 0.794
O 0.705 0.651 0.207
O 0.260 0.571 0.873
O 0.747 0.438 0.134
O 0.003 0.314 0.000
O 0.006 0.703 0.002
O 0.865 0.577 0.873
O 0.131 0.441 0.133
O 0.844 0.395 0.336
O 0.839 0.785 0.337
O 0.433 0.988 0.539
O 0.239 0.190 0.136
O 0.635 0.194 0.128
O 0.042 0.995 0.533
O 0.598 0.904 0.205
O 0.079 0.779 0.464
O 0.335 0.640 0.344
O 0.350 0.038 0.335
O 0.213 0.902 0.205
O 0.464 0.769 0.470
O 0.170 0.731 0.668
O 0.181 0.128 0.656
O 0.760 0.330 0.867
O 0.581 0.525 0.465
O 0.957 0.529 0.480
O 0.372 0.320 0.875
O 0.934 0.241 0.539
O 0.407 0.103 0.802
O 0.674 0.978 0.667
O 0.660 0.364 0.669
O 0.548 0.236 0.536
O 0.797 0.107 0.799
K has 6 O at 2.55–2.75 Å; Tl has 3 or 6 O at 2.53–2.86 Å; Ag has 6 O at 2.47–2.73 Å; Hg has 3 O at 2.35–2.66 Å; Sb has 6 O at 1.94–2.03 Å.
Volume 13.87 Å³/atom. Energy +0.7 meV/atom.
By those neighbours, the K polyhedra share corners with one another and form chains; no two Tl share an anion; the Ag polyhedra share corners with one another and form isolated groups; no two Hg share an anion; the Sb polyhedra share corners with one another and form a three-dimensional network. All the bonds between cations and anions together form a three-dimensional network.

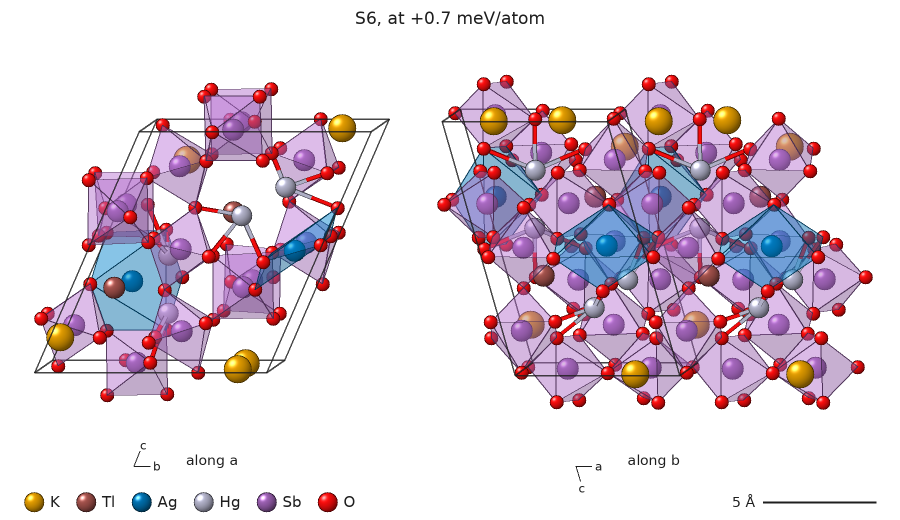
S6, at +0.7 meV/atom, seen along a (left) and along b (right), with its conventional cell outlined. Polyhedra are drawn round Ag and Sb, and the bonds of K and Tl are left out.

S7, with 60 atoms in the cell that was calculated:
Cm; a 12.654, b 21.947, c 7.325, α 90.0, β 125.3, γ 90.0
K 4b 0.642 0.262 0.143
K 4b 0.855 0.337 0.151
Tl 4b 0.932 0.341 0.779
Ag 4b 0.137 0.432 0.139
Hg 2a 0.316 0.500 0.112
Hg 2a 0.343 0.500 0.504
Hg 4b 0.523 0.442 0.015
Sb 4b 0.627 0.083 0.613
Sb 2a 0.873 0.500 0.605
Sb 2a 0.874 0.500 0.111
Sb 4b 0.630 0.417 0.616
Sb 4b 0.628 0.250 0.618
Sb 4b 0.377 0.333 0.612
Sb 4b 0.376 0.333 0.120
O 2a 0.807 0.500 0.292
O 2a 0.206 0.500 0.696
O 4b 0.005 0.435 0.293
O 4b 0.505 0.063 0.687
O 2a 0.944 0.500 0.929
O 2a 0.561 0.500 0.539
O 4b 0.251 0.065 0.934
O 4b 0.757 0.431 0.546
O 4b 0.302 0.333 0.292
O 4b 0.696 0.333 0.689
O 4b 0.501 0.267 0.297
O 4b 0.498 0.400 0.675
O 4b 0.501 0.398 0.296
O 4b 0.504 0.269 0.692
O 4b 0.451 0.341 0.940
O 4b 0.057 0.334 0.557
O 4b 0.254 0.399 0.936
O 4b 0.258 0.268 0.559
O 4b 0.254 0.268 0.937
O 4b 0.253 0.399 0.547
K has 6 O at 2.55–2.76 Å; Tl has 6 O at 2.54–3.01 Å; Ag has 6 O at 2.49–2.75 Å; Hg has 3 or 6 O at 2.33–2.94 Å; Sb has 6 O at 1.93–2.02 Å.
Volume 13.84 Å³/atom. Energy +0.8 meV/atom.
By those neighbours, the K polyhedra share corners with one another and form chains; no two Tl share an anion; the Ag polyhedra share corners with one another and form isolated groups; the Hg polyhedra share corners with one another and form chains; the Sb polyhedra share corners with one another and form a three-dimensional network. All the bonds between cations and anions together form a three-dimensional network.

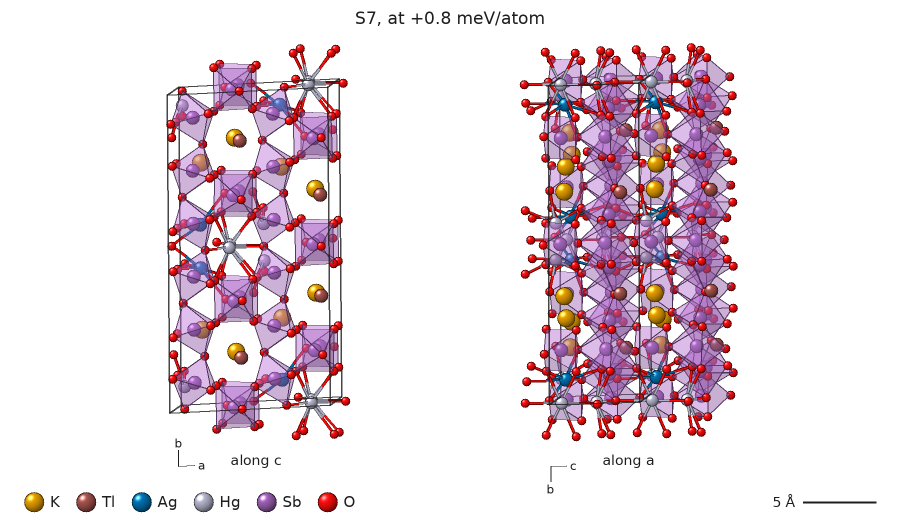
S7, at +0.8 meV/atom, seen along c (left) and along a (right), with its conventional cell outlined. Polyhedra are drawn round Sb, and the bonds of K and Tl are left out.

S8, with 60 atoms in the cell that was calculated:
P1; a 7.321, b 10.352, c 12.664, α 114.0, β 106.7, γ 90.1
K 0.529 0.627 0.785
K 0.024 0.144 0.776
K 0.377 0.480 0.937
K 0.881 0.450 0.937
Tl 0.303 0.751 0.587
Tl 0.809 0.831 0.570
Ag 0.359 0.458 0.435
Ag 0.505 0.139 0.268
Hg 0.823 0.026 0.383
Hg 0.720 0.921 0.148
Hg 0.116 0.176 0.281
Hg 0.260 0.304 0.176
Sb 0.176 0.795 0.098
Sb 0.340 0.961 0.430
Sb 0.002 0.633 0.265
Sb 0.507 0.632 0.265
Sb 0.841 0.461 0.429
Sb 0.011 0.631 0.764
Sb 0.676 0.296 0.598
Sb 0.180 0.299 0.599
Sb 0.512 0.130 0.765
Sb 0.681 0.293 0.098
Sb 0.341 0.961 0.930
Sb 0.848 0.964 0.928
O 0.255 0.562 0.264
O 0.254 0.951 0.264
O 0.515 0.819 0.395
O 0.994 0.694 0.135
O 0.388 0.690 0.135
O 0.128 0.821 0.401
O 0.755 0.700 0.266
O 0.758 0.305 0.264
O 0.487 0.431 0.138
O 0.017 0.570 0.394
O 0.628 0.574 0.399
O 0.886 0.441 0.136
O 0.922 0.214 0.584
O 0.931 0.613 0.596
O 0.184 0.484 0.728
O 0.665 0.354 0.466
O 0.056 0.354 0.465
O 0.805 0.482 0.728
O 0.428 0.370 0.597
O 0.425 0.980 0.597
O 0.170 0.112 0.462
O 0.688 0.237 0.727
O 0.301 0.239 0.728
O 0.555 0.106 0.467
O 0.603 0.897 0.945
O 0.595 0.283 0.931
O 0.855 0.152 0.061
O 0.339 0.015 0.797
O 0.723 0.022 0.799
O 0.462 0.152 0.059
O 0.097 0.036 0.932
O 0.096 0.644 0.931
O 0.834 0.774 0.798
O 0.354 0.904 0.062
O 0.967 0.904 0.060
O 0.228 0.771 0.801
K has 6 O at 2.55–2.72 Å; Tl has 4 or 5 O at 2.48–3.01 Å; Ag has 6 O at 2.49–2.76 Å; Hg has 3 or 6 O at 2.36–2.96 Å (uncounted ones from 3.00); Sb has 6 O at 1.94–2.04 Å.
Volume 13.86 Å³/atom. Energy +0.9 meV/atom.
By those neighbours, the K polyhedra share corners with one another and form chains; no two Tl share an anion; the Ag polyhedra share corners with one another and form isolated groups; the Hg polyhedra share corners with one another and form isolated groups; the Sb polyhedra share corners with one another and form a three-dimensional network. All the bonds between cations and anions together form a three-dimensional network.

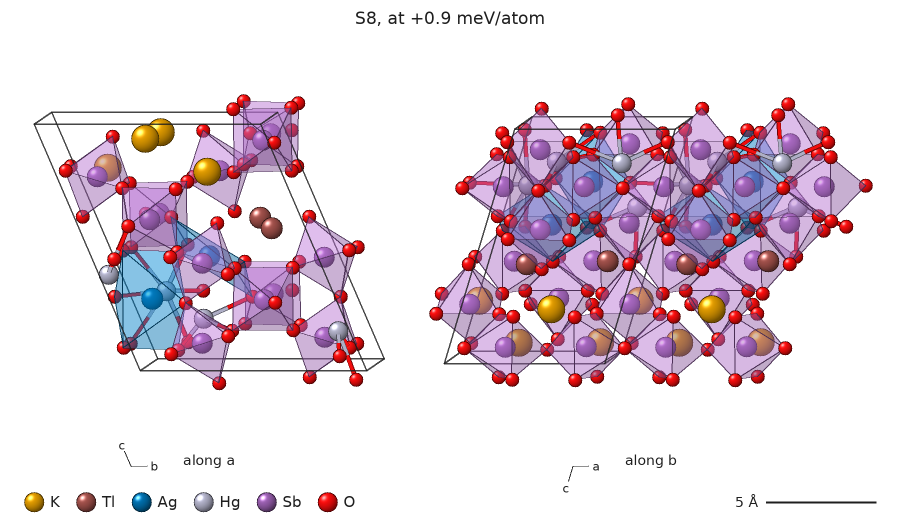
S8, at +0.9 meV/atom, seen along a (left) and along b (right), with its conventional cell outlined. Polyhedra are drawn round Ag and Sb, and the bonds of K and Tl are left out.

S9, with 60 atoms in the cell that was calculated:
P1; a 7.318, b 10.355, c 12.644, α 65.9, β 73.5, γ 89.9
K 0.584 0.472 0.831
K 0.386 0.808 0.668
K 0.088 0.956 0.819
K 0.879 0.779 0.670
Tl 0.874 0.083 0.016
Tl 0.374 0.160 0.036
Ag 0.917 0.789 0.170
Ag 0.582 0.469 0.338
Hg 0.384 0.355 0.223
Hg 0.737 0.637 0.428
Hg 0.984 0.502 0.328
Hg 0.254 0.249 0.458
Sb 0.745 0.627 0.009
Sb 0.908 0.291 0.176
Sb 0.079 0.459 0.841
Sb 0.242 0.628 0.008
Sb 0.080 0.961 0.343
Sb 0.240 0.623 0.509
Sb 0.410 0.791 0.177
Sb 0.577 0.963 0.340
Sb 0.412 0.291 0.677
Sb 0.577 0.960 0.842
Sb 0.743 0.125 0.509
Sb 0.906 0.294 0.677
O 0.500 0.942 0.010
O 0.486 0.544 0.022
O 0.702 0.149 0.203
O 0.288 0.352 0.805
O 0.902 0.344 0.812
O 0.088 0.151 0.214
O 0.866 0.566 0.880
O 0.113 0.441 0.145
O 0.994 0.700 0.009
O 0.006 0.310 0.009
O 0.254 0.568 0.878
O 0.735 0.436 0.138
O 0.827 0.280 0.342
O 0.828 0.892 0.342
O 0.028 0.481 0.547
O 0.625 0.683 0.141
O 0.233 0.685 0.140
O 0.420 0.482 0.546
O 0.201 0.907 0.206
O 0.472 0.762 0.468
O 0.329 0.029 0.340
O 0.322 0.634 0.342
O 0.589 0.895 0.214
O 0.070 0.769 0.468
O 0.156 0.613 0.675
O 0.166 0.226 0.661
O 0.368 0.813 0.879
O 0.960 0.020 0.473
O 0.568 0.023 0.468
O 0.749 0.812 0.877
O 0.530 0.232 0.546
O 0.793 0.101 0.804
O 0.660 0.365 0.675
O 0.655 0.973 0.676
O 0.917 0.235 0.544
O 0.397 0.102 0.809
K has 6 O at 2.57–2.71 Å; Tl has 4 or 5 O at 2.49–3.02 Å (uncounted ones from 3.12); Ag has 6 O at 2.48–2.72 Å; Hg has 3 or 6 O at 2.37–2.91 Å; Sb has 6 O at 1.93–2.03 Å.
Volume 13.85 Å³/atom. Energy +0.9 meV/atom.
By those neighbours, the K polyhedra share corners with one another and form chains; no two Tl share an anion; the Ag polyhedra share corners with one another and form isolated groups; the Hg polyhedra share corners with one another and form isolated groups; the Sb polyhedra share corners with one another and form a three-dimensional network. All the bonds between cations and anions together form a three-dimensional network.

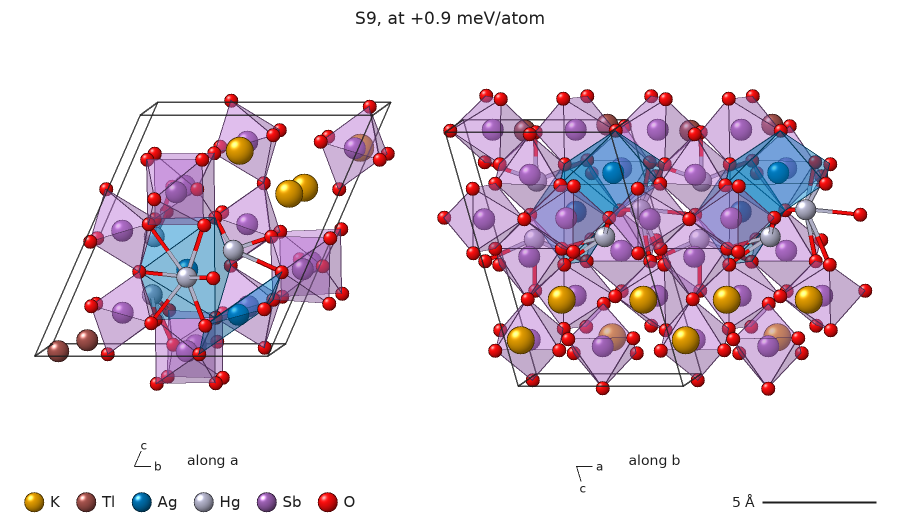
S9, at +0.9 meV/atom, seen along a (left) and along b (right), with its conventional cell outlined. Polyhedra are drawn round Ag and Sb, and the bonds of K and Tl are left out.

S10, with 60 atoms in the cell that was calculated:
P1; a 7.320, b 10.352, c 12.661, α 114.1, β 106.6, γ 90.1
K 0.531 0.625 0.783
K 0.027 0.142 0.774
K 0.335 0.454 0.933
K 0.837 0.471 0.934
Tl 0.310 0.748 0.584
Tl 0.815 0.829 0.567
Ag 0.366 0.456 0.433
Ag 0.512 0.138 0.265
Hg 0.828 0.023 0.380
Hg 0.726 0.918 0.145
Hg 0.122 0.173 0.278
Hg 0.264 0.302 0.173
Sb 0.185 0.793 0.095
Sb 0.347 0.959 0.427
Sb 0.011 0.630 0.262
Sb 0.515 0.630 0.261
Sb 0.848 0.459 0.426
Sb 0.017 0.629 0.761
Sb 0.682 0.294 0.595
Sb 0.186 0.296 0.596
Sb 0.519 0.127 0.762
Sb 0.688 0.291 0.095
Sb 0.348 0.959 0.927
Sb 0.854 0.962 0.925
O 0.263 0.559 0.261
O 0.263 0.949 0.261
O 0.523 0.817 0.391
O 0.004 0.694 0.135
O 0.396 0.686 0.130
O 0.136 0.818 0.398
O 0.763 0.697 0.263
O 0.767 0.302 0.261
O 0.496 0.429 0.137
O 0.025 0.566 0.390
O 0.636 0.572 0.396
O 0.894 0.438 0.132
O 0.928 0.211 0.581
O 0.939 0.610 0.593
O 0.190 0.481 0.726
O 0.672 0.352 0.463
O 0.062 0.351 0.463
O 0.809 0.480 0.724
O 0.434 0.368 0.594
O 0.435 0.978 0.594
O 0.176 0.109 0.458
O 0.694 0.237 0.726
O 0.305 0.233 0.723
O 0.561 0.104 0.465
O 0.610 0.895 0.942
O 0.595 0.280 0.928
O 0.862 0.149 0.057
O 0.345 0.012 0.794
O 0.730 0.020 0.796
O 0.470 0.150 0.056
O 0.104 0.034 0.929
O 0.096 0.642 0.928
O 0.839 0.771 0.795
O 0.361 0.901 0.058
O 0.974 0.902 0.057
O 0.234 0.769 0.798
K has 6 O at 2.57–2.72 Å; Tl has 4 or 5 O at 2.48–3.01 Å; Ag has 6 O at 2.48–2.75 Å; Hg has 3 or 6 O at 2.36–2.96 Å (uncounted ones from 2.99); Sb has 6 O at 1.94–2.03 Å.
Volume 13.86 Å³/atom. Energy +1.0 meV/atom.
By those neighbours, the K polyhedra share corners with one another and form chains; no two Tl share an anion; the Ag polyhedra share corners with one another and form isolated groups; the Hg polyhedra share corners with one another and form isolated groups; the Sb polyhedra share corners with one another and form a three-dimensional network. All the bonds between cations and anions together form a three-dimensional network.

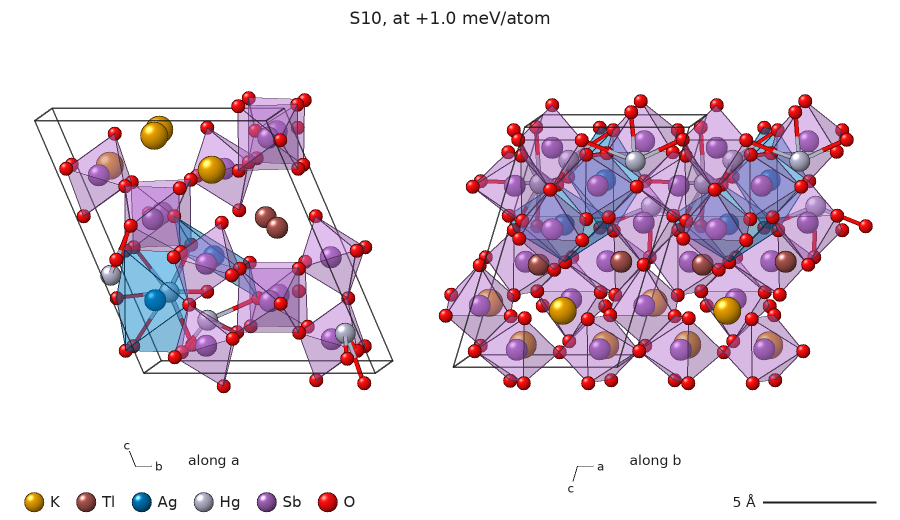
S10, at +1.0 meV/atom, seen along a (left) and along b (right), with its conventional cell outlined. Polyhedra are drawn round Ag and Sb, and the bonds of K and Tl are left out.

S11, with 60 atoms in the cell that was calculated:
P1; a 7.330, b 10.343, c 12.650, α 66.0, β 73.4, γ 90.0
K 0.297 0.157 0.999
K 0.715 0.145 0.998
K 0.071 0.963 0.854
K 0.917 0.795 0.162
Tl 0.011 0.838 0.661
Tl 0.715 0.487 0.370
Ag 0.250 0.122 0.508
Ag 0.406 0.802 0.669
Hg 0.439 0.293 0.253
Hg 0.613 0.572 0.783
Hg 0.720 0.686 0.549
Hg 0.198 0.411 0.362
Sb 0.244 0.616 0.001
Sb 0.079 0.452 0.831
Sb 0.917 0.289 0.165
Sb 0.746 0.621 0.000
Sb 0.906 0.287 0.665
Sb 0.742 0.118 0.499
Sb 0.577 0.953 0.832
Sb 0.410 0.288 0.666
Sb 0.570 0.953 0.333
Sb 0.413 0.787 0.164
Sb 0.242 0.619 0.500
Sb 0.077 0.953 0.331
O 0.493 0.940 0.999
O 0.505 0.551 0.984
O 0.292 0.349 0.794
O 0.681 0.151 0.209
O 0.073 0.135 0.202
O 0.900 0.354 0.790
O 0.132 0.426 0.128
O 0.870 0.564 0.867
O 0.995 0.688 0.001
O 0.992 0.299 0.998
O 0.737 0.430 0.128
O 0.253 0.561 0.867
O 0.156 0.606 0.664
O 0.160 0.217 0.664
O 0.952 0.010 0.462
O 0.364 0.809 0.868
O 0.756 0.811 0.869
O 0.557 0.011 0.467
O 0.788 0.098 0.797
O 0.534 0.232 0.531
O 0.663 0.361 0.657
O 0.663 0.964 0.666
O 0.403 0.099 0.796
O 0.920 0.223 0.536
O 0.825 0.271 0.333
O 0.816 0.873 0.345
O 0.625 0.679 0.129
O 0.039 0.473 0.522
O 0.417 0.476 0.535
O 0.239 0.675 0.130
O 0.452 0.764 0.463
O 0.199 0.895 0.201
O 0.322 0.024 0.334
O 0.332 0.637 0.332
O 0.065 0.764 0.464
O 0.588 0.898 0.200
K has 6 O at 2.54–2.78 Å; Tl has 3 or 6 O at 2.52–2.89 Å; Ag has 6 O at 2.47–2.78 Å; Hg has 3 O at 2.34–2.59 Å; Sb has 6 O at 1.93–2.04 Å.
Volume 13.87 Å³/atom. Energy +1.0 meV/atom.
By those neighbours, the K polyhedra share corners with one another and form chains; no two Tl share an anion; the Ag polyhedra share corners with one another and form isolated groups; no two Hg share an anion; the Sb polyhedra share corners with one another and form a three-dimensional network. All the bonds between cations and anions together form a three-dimensional network.

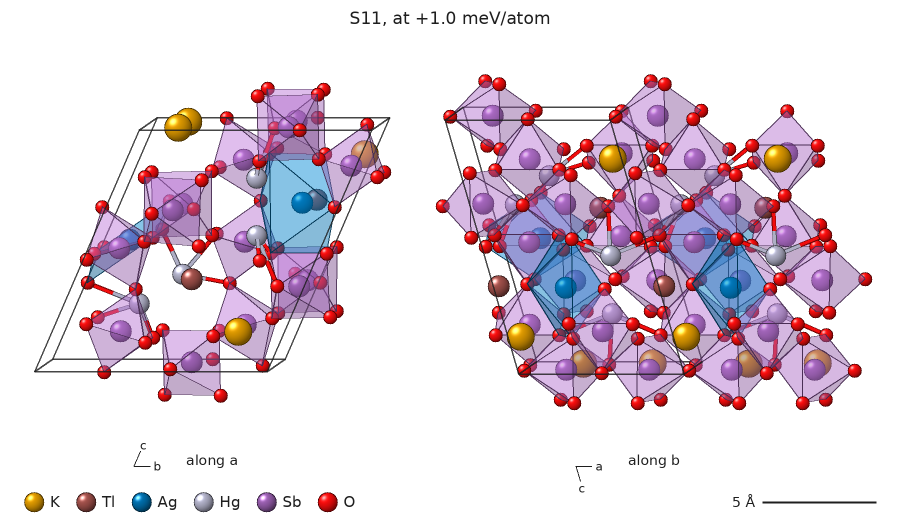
S11, at +1.0 meV/atom, seen along a (left) and along b (right), with its conventional cell outlined. Polyhedra are drawn round Ag and Sb, and the bonds of K and Tl are left out.

S12, with 60 atoms in the cell that was calculated:
P1; a 7.332, b 10.323, c 12.669, α 114.0, β 106.8, γ 90.1
K 0.235 0.381 0.473
K 0.373 0.522 0.328
K 0.763 0.911 0.531
K 0.048 0.195 0.673
Tl 0.818 0.594 0.323
Tl 0.496 0.278 0.682
Ag 0.591 0.726 0.159
Ag 0.729 0.839 0.000
Hg 0.444 0.603 0.904
Hg 0.357 0.865 0.016
Hg 0.056 0.084 0.115
Hg 0.956 0.964 0.883
Sb 0.928 0.545 0.834
Sb 0.095 0.709 0.165
Sb 0.768 0.372 0.000
Sb 0.261 0.374 0.000
Sb 0.597 0.214 0.166
Sb 0.759 0.377 0.501
Sb 0.428 0.044 0.335
Sb 0.924 0.042 0.334
Sb 0.259 0.877 0.500
Sb 0.430 0.045 0.833
Sb 0.096 0.708 0.665
Sb 0.588 0.708 0.666
O 0.014 0.305 0.999
O 0.016 0.703 0.000
O 0.277 0.569 0.129
O 0.753 0.442 0.874
O 0.150 0.442 0.871
O 0.880 0.567 0.127
O 0.513 0.442 0.996
O 0.519 0.059 0.000
O 0.252 0.185 0.871
O 0.778 0.323 0.136
O 0.382 0.316 0.130
O 0.642 0.187 0.864
O 0.676 0.969 0.335
O 0.672 0.362 0.333
O 0.935 0.233 0.465
O 0.422 0.092 0.197
O 0.805 0.103 0.205
O 0.540 0.235 0.460
O 0.168 0.110 0.317
O 0.165 0.723 0.332
O 0.915 0.853 0.202
O 0.430 0.991 0.466
O 0.048 0.986 0.464
O 0.307 0.854 0.205
O 0.341 0.634 0.664
O 0.339 0.029 0.666
O 0.602 0.898 0.796
O 0.080 0.773 0.538
O 0.471 0.768 0.535
O 0.221 0.897 0.800
O 0.851 0.791 0.683
O 0.830 0.389 0.667
O 0.585 0.522 0.536
O 0.101 0.645 0.792
O 0.710 0.649 0.797
O 0.963 0.524 0.532
K has 6 O at 2.56–2.75 Å; Tl has 5 or 6 O at 2.52–2.94 Å (uncounted ones from 3.03); Ag has 6 O at 2.48–2.81 Å; Hg has 3 or 5 O at 2.32–2.89 Å (uncounted ones from 2.92); Sb has 6 O at 1.93–2.03 Å.
Volume 13.85 Å³/atom. Energy +1.2 meV/atom.
By those neighbours, the K polyhedra share corners with one another and form chains; no two Tl share an anion; the Ag polyhedra share corners with one another and form isolated groups; the Hg polyhedra share corners with one another and form isolated groups; the Sb polyhedra share corners with one another and form a three-dimensional network. All the bonds between cations and anions together form a three-dimensional network.

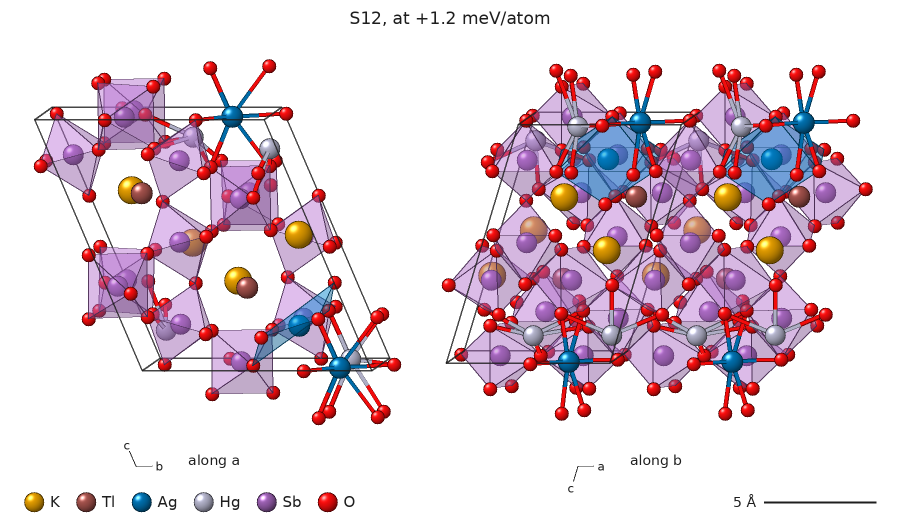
S12, at +1.2 meV/atom, seen along a (left) and along b (right), with its conventional cell outlined. Polyhedra are drawn round Ag and Sb where four to nine neighbours enclose it, and the bonds of K and Tl are left out.

S13, with 60 atoms in the cell that was calculated:
Cm; a 12.651, b 21.941, c 7.326, α 90.0, β 125.3, γ 90.0
K 4b 0.860 0.761 0.859
K 4b 0.646 0.837 0.852
Tl 4b 0.566 0.844 0.218
Ag 2a 0.141 0.000 0.866
Ag 2a 0.124 0.000 0.415
Hg 4b 0.318 0.939 0.817
Hg 4b 0.963 0.941 0.971
Sb 4b 0.874 0.582 0.390
Sb 2a 0.630 0.000 0.404
Sb 2a 0.623 0.000 0.894
Sb 4b 0.872 0.917 0.387
Sb 4b 0.874 0.750 0.385
Sb 4b 0.123 0.833 0.386
Sb 4b 0.127 0.833 0.886
O 2a 0.692 0.000 0.715
O 2a 0.298 0.000 0.314
O 4b 0.492 0.935 0.715
O 4b 0.000 0.564 0.326
O 2a 0.559 0.000 0.082
O 2a 0.944 0.000 0.466
O 4b 0.249 0.565 0.072
O 4b 0.750 0.932 0.468
O 4b 0.202 0.837 0.711
O 4b 0.805 0.833 0.316
O 4b 0.003 0.768 0.705
O 4b 0.000 0.898 0.320
O 4b 0.002 0.898 0.707
O 4b 0.998 0.768 0.313
O 4b 0.050 0.841 0.060
O 4b 0.443 0.834 0.447
O 4b 0.252 0.898 0.067
O 4b 0.244 0.767 0.444
O 4b 0.248 0.768 0.064
O 4b 0.248 0.898 0.454
K has 6 O at 2.55–2.78 Å; Tl has 5 O at 2.48–2.87 Å; Ag has 6 O at 2.51–2.70 Å; Hg has 3 or 5 O at 2.38–2.82 Å; Sb has 6 O at 1.94–2.01 Å.
Volume 13.83 Å³/atom. Energy +1.6 meV/atom.
By those neighbours, the K polyhedra share corners with one another and form chains; no two Tl share an anion; the Ag polyhedra share corners with one another and form chains; the Hg polyhedra share corners with one another and form isolated groups; the Sb polyhedra share corners with one another and form a three-dimensional network. All the bonds between cations and anions together form a three-dimensional network.

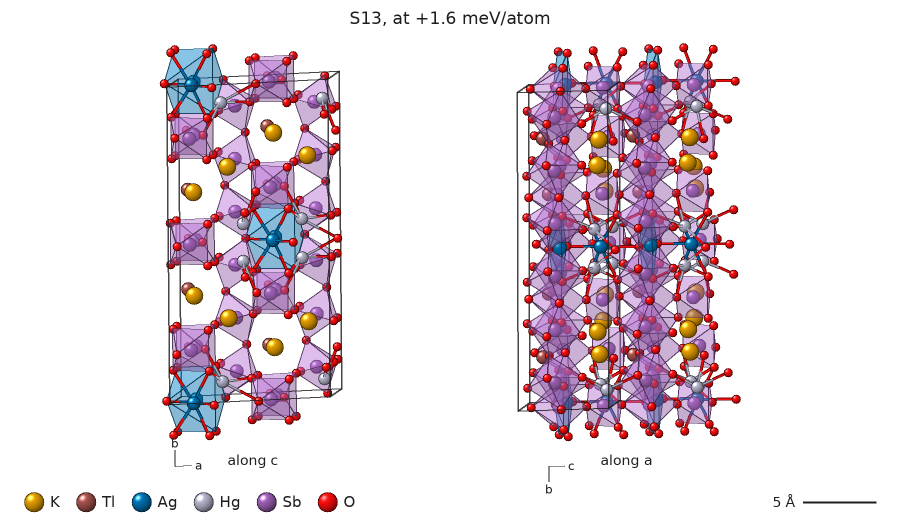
S13, at +1.6 meV/atom, seen along c (left) and along a (right), with its conventional cell outlined. Polyhedra are drawn round Ag and Sb where four to nine neighbours enclose it, and the bonds of K and Tl are left out.

S14, with 60 atoms in the cell that was calculated:
P1; a 7.333, b 10.344, c 12.641, α 65.9, β 73.4, γ 89.9
K 0.266 0.143 0.482
K 0.764 0.620 0.478
K 0.066 0.466 0.330
K 0.565 0.442 0.332
Tl 0.630 0.549 0.771
Tl 0.025 0.832 0.684
Ag 0.252 0.123 0.003
Ag 0.433 0.797 0.664
Hg 0.417 0.302 0.079
Hg 0.656 0.178 0.970
Hg 0.069 0.012 0.883
Hg 0.919 0.911 0.116
Sb 0.917 0.281 0.170
Sb 0.091 0.450 0.838
Sb 0.759 0.621 0.006
Sb 0.254 0.623 0.001
Sb 0.586 0.948 0.837
Sb 0.755 0.117 0.504
Sb 0.424 0.286 0.670
Sb 0.921 0.287 0.668
Sb 0.254 0.620 0.504
Sb 0.420 0.784 0.170
Sb 0.089 0.950 0.337
Sb 0.582 0.954 0.338
O 0.006 0.688 0.007
O 0.001 0.294 0.003
O 0.267 0.557 0.874
O 0.748 0.428 0.131
O 0.152 0.420 0.128
O 0.883 0.565 0.871
O 0.511 0.555 0.997
O 0.504 0.938 0.003
O 0.249 0.678 0.131
O 0.767 0.810 0.875
O 0.374 0.810 0.866
O 0.637 0.680 0.135
O 0.673 0.358 0.668
O 0.684 0.962 0.670
O 0.932 0.224 0.541
O 0.414 0.095 0.798
O 0.789 0.101 0.807
O 0.543 0.224 0.541
O 0.164 0.203 0.683
O 0.174 0.603 0.672
O 0.909 0.349 0.799
O 0.426 0.472 0.539
O 0.046 0.473 0.539
O 0.304 0.343 0.802
O 0.335 0.022 0.337
O 0.334 0.633 0.337
O 0.593 0.891 0.209
O 0.073 0.761 0.470
O 0.468 0.762 0.470
O 0.206 0.890 0.207
O 0.842 0.887 0.322
O 0.835 0.271 0.336
O 0.576 0.007 0.471
O 0.097 0.140 0.207
O 0.703 0.141 0.208
O 0.966 0.011 0.465
K has 6 O at 2.55–2.76 Å; Tl has 6 O at 2.53–3.03 Å; Ag has 6 O at 2.45–2.73 Å; Hg has 3 O at 2.31–2.64 Å; Sb has 6 O at 1.93–2.05 Å.
Volume 13.86 Å³/atom. Energy +1.6 meV/atom.
By those neighbours, the K polyhedra share corners with one another and form chains; the Tl polyhedra share corners with one another and form isolated groups; no two Ag share an anion; the Hg polyhedra share corners with one another and form isolated groups; the Sb polyhedra share corners with one another and form a three-dimensional network. All the bonds between cations and anions together form a three-dimensional network.

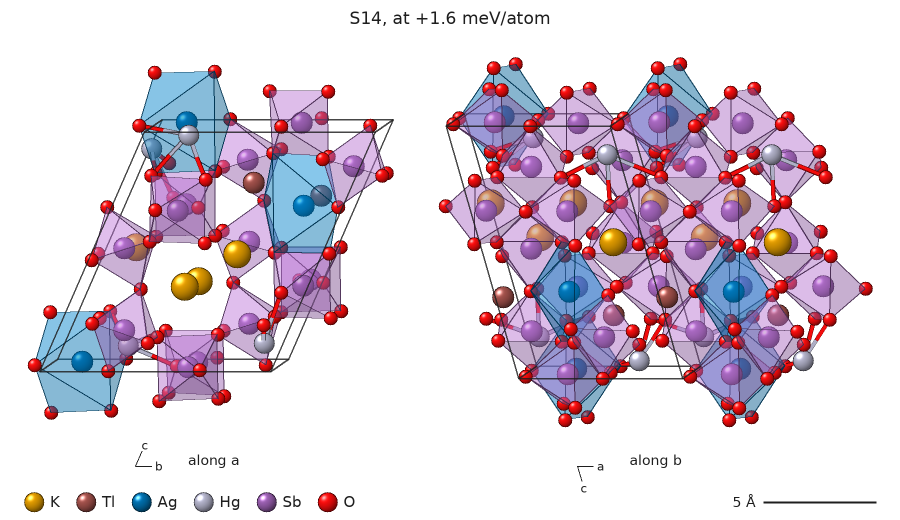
S14, at +1.6 meV/atom, seen along a (left) and along b (right), with its conventional cell outlined. Polyhedra are drawn round Ag and Sb, and the bonds of K and Tl are left out.

S15, with 60 atoms in the cell that was calculated:
P1; a 7.312, b 10.364, c 12.650, α 114.2, β 106.4, γ 90.0
K 0.257 0.151 0.782
K 0.766 0.628 0.794
K 0.582 0.469 0.931
K 0.094 0.458 0.930
Tl 0.124 0.935 0.490
Tl 0.520 0.750 0.597
Ag 0.582 0.459 0.424
Ag 0.927 0.795 0.601
Hg 0.381 0.279 0.174
Hg 0.127 0.116 0.304
Hg 0.885 0.891 0.184
Hg 0.642 0.175 0.287
Sb 0.904 0.296 0.092
Sb 0.079 0.468 0.426
Sb 0.252 0.629 0.258
Sb 0.750 0.632 0.261
Sb 0.581 0.964 0.425
Sb 0.746 0.130 0.759
Sb 0.914 0.300 0.593
Sb 0.415 0.299 0.594
Sb 0.246 0.633 0.759
Sb 0.403 0.800 0.091
Sb 0.576 0.969 0.927
Sb 0.075 0.962 0.926
O 0.005 0.703 0.266
O 0.989 0.314 0.260
O 0.868 0.580 0.397
O 0.142 0.431 0.134
O 0.745 0.449 0.130
O 0.263 0.568 0.389
O 0.501 0.560 0.258
O 0.490 0.951 0.260
O 0.644 0.708 0.135
O 0.376 0.817 0.392
O 0.761 0.824 0.389
O 0.241 0.685 0.128
O 0.661 0.371 0.590
O 0.670 0.979 0.591
O 0.536 0.240 0.724
O 0.784 0.113 0.453
O 0.402 0.105 0.466
O 0.919 0.237 0.720
O 0.162 0.227 0.592
O 0.175 0.621 0.592
O 0.282 0.343 0.453
O 0.037 0.487 0.724
O 0.421 0.489 0.720
O 0.906 0.363 0.465
O 0.326 0.036 0.931
O 0.331 0.645 0.926
O 0.188 0.899 0.053
O 0.459 0.776 0.799
O 0.063 0.772 0.791
O 0.584 0.909 0.058
O 0.825 0.898 0.928
O 0.831 0.284 0.925
O 0.958 0.021 0.793
O 0.689 0.159 0.054
O 0.083 0.154 0.055
O 0.565 0.019 0.790
K has 6 O at 2.55–2.76 Å; Tl has 5 or 6 O at 2.55–2.87 Å; Ag has 6 O at 2.44–2.75 Å; Hg has 3 O at 2.29–2.71 Å; Sb has 6 O at 1.93–2.05 Å.
Volume 13.86 Å³/atom. Energy +1.7 meV/atom.
By those neighbours, the K polyhedra share corners with one another and form chains; the Tl polyhedra share corners with one another and form isolated groups; the Ag polyhedra share corners with one another and form isolated groups; no two Hg share an anion; the Sb polyhedra share corners with one another and form a three-dimensional network. All the bonds between cations and anions together form a three-dimensional network.

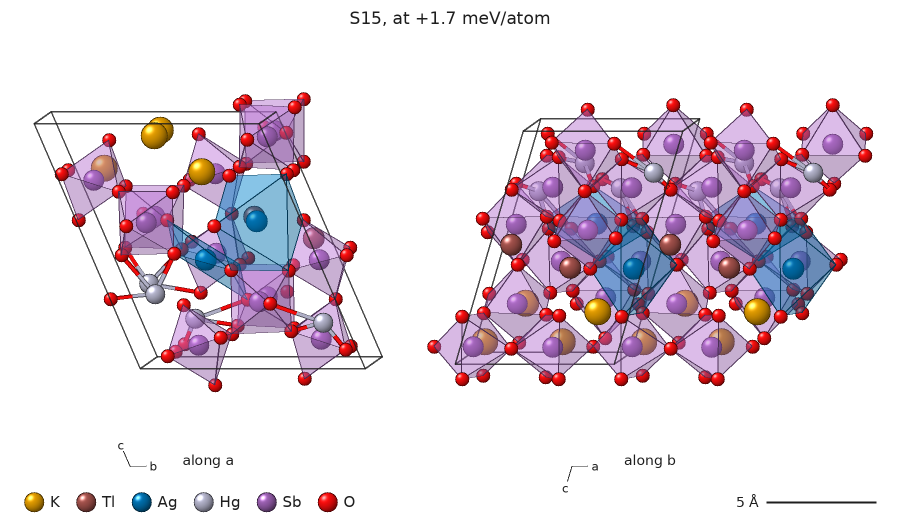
S15, at +1.7 meV/atom, seen along a (left) and along b (right), with its conventional cell outlined. Polyhedra are drawn round Ag and Sb, and the bonds of K and Tl are left out.

S33, with 60 atoms in the cell that was calculated:
P1; a 7.351, b 10.321, c 12.652, α 114.0, β 106.5, γ 90.1
K 0.701 0.848 0.998
K 0.283 0.854 0.997
K 0.932 0.038 0.847
K 0.074 0.204 0.158
Tl 0.687 0.151 0.646
Tl 0.294 0.510 0.373
Ag 0.090 0.200 0.665
Ag 0.869 0.542 0.315
Hg 0.541 0.675 0.245
Hg 0.410 0.426 0.777
Hg 0.759 0.789 0.465
Hg 0.275 0.312 0.543
Sb 0.752 0.381 0.997
Sb 0.918 0.547 0.828
Sb 0.076 0.715 0.164
Sb 0.248 0.377 0.993
Sb 0.094 0.708 0.664
Sb 0.251 0.884 0.497
Sb 0.420 0.046 0.830
Sb 0.586 0.715 0.666
Sb 0.418 0.047 0.328
Sb 0.580 0.214 0.163
Sb 0.755 0.384 0.496
Sb 0.910 0.046 0.331
O 0.499 0.062 0.997
O 0.494 0.450 0.984
O 0.708 0.654 0.793
O 0.298 0.855 0.203
O 0.912 0.862 0.203
O 0.095 0.652 0.792
O 0.868 0.571 0.128
O 0.128 0.438 0.864
O 0.001 0.312 0.998
O 0.997 0.700 0.996
O 0.258 0.572 0.122
O 0.742 0.439 0.865
O 0.836 0.394 0.662
O 0.835 0.783 0.655
O 0.032 0.988 0.465
O 0.633 0.191 0.868
O 0.238 0.188 0.862
O 0.425 0.990 0.460
O 0.212 0.899 0.793
O 0.459 0.769 0.531
O 0.338 0.638 0.659
O 0.345 0.036 0.664
O 0.598 0.904 0.795
O 0.083 0.775 0.537
O 0.167 0.728 0.331
O 0.172 0.126 0.343
O 0.371 0.323 0.125
O 0.967 0.524 0.527
O 0.581 0.527 0.534
O 0.757 0.324 0.128
O 0.541 0.237 0.461
O 0.791 0.106 0.200
O 0.664 0.977 0.331
O 0.659 0.368 0.329
O 0.925 0.237 0.460
O 0.400 0.105 0.197
K has 6 O at 2.55–2.76 Å; Tl has 3 or 5 O at 2.43–2.88 Å; Ag has 6 O at 2.43–2.85 Å; Hg has 1 or 3 O at 2.17–2.60 Å (uncounted ones from 2.68); Sb has 6 O at 1.93–2.05 Å.
Volume 13.90 Å³/atom. Energy +2.2 meV/atom.
By those neighbours, the K polyhedra share corners with one another and form chains; no two Tl share an anion; no two Ag share an anion; no two Hg share an anion; the Sb polyhedra share corners with one another and form a three-dimensional network. All the bonds between cations and anions together form a three-dimensional network.

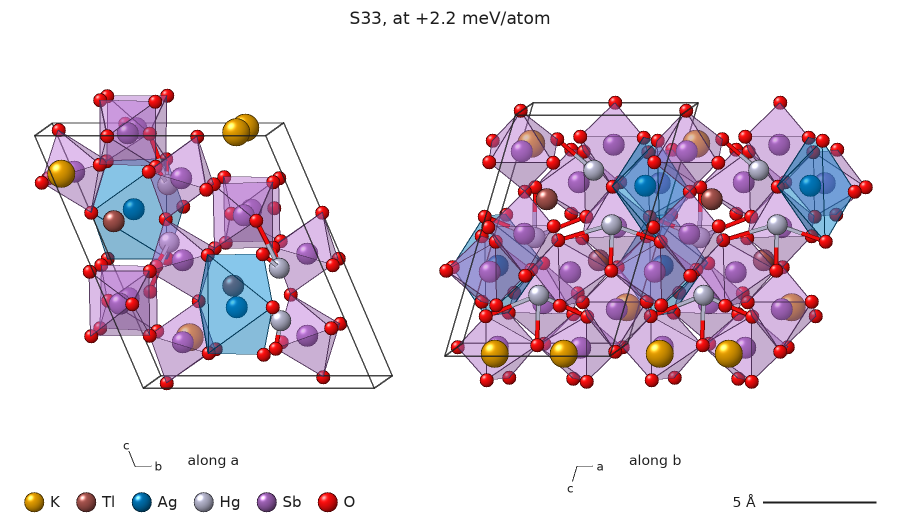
S33, at +2.2 meV/atom, seen along a (left) and along b (right), with its conventional cell outlined. Polyhedra are drawn round Ag and Sb, and the bonds of K and Tl are left out.

S167, with 60 atoms in the cell that was calculated:
P1; a 7.296, b 10.401, c 12.639, α 114.1, β 106.6, γ 90.2
K 0.415 0.293 0.842
K 0.674 0.160 0.006
K 0.559 0.442 0.666
K 0.107 0.445 0.668
Tl 0.554 0.764 0.345
Tl 0.883 0.725 0.771
Ag 0.604 0.487 0.196
Ag 0.758 0.623 0.492
Hg 0.100 0.065 0.964
Hg 0.261 0.045 0.396
Hg 0.996 0.955 0.089
Hg 0.057 0.806 0.306
Sb 0.918 0.295 0.839
Sb 0.089 0.458 0.171
Sb 0.256 0.629 0.008
Sb 0.752 0.629 0.006
Sb 0.579 0.965 0.171
Sb 0.758 0.127 0.505
Sb 0.916 0.298 0.338
Sb 0.416 0.297 0.334
Sb 0.254 0.629 0.506
Sb 0.421 0.795 0.839
Sb 0.585 0.961 0.671
Sb 0.087 0.959 0.665
O 0.004 0.697 0.005
O 0.987 0.309 0.005
O 0.886 0.587 0.149
O 0.134 0.437 0.877
O 0.742 0.438 0.879
O 0.263 0.566 0.135
O 0.510 0.558 0.015
O 0.491 0.948 0.004
O 0.630 0.685 0.875
O 0.383 0.815 0.142
O 0.772 0.829 0.129
O 0.249 0.684 0.876
O 0.667 0.370 0.339
O 0.677 0.975 0.337
O 0.522 0.220 0.461
O 0.792 0.109 0.205
O 0.405 0.105 0.211
O 0.920 0.239 0.466
O 0.166 0.231 0.337
O 0.180 0.611 0.338
O 0.301 0.351 0.201
O 0.036 0.488 0.469
O 0.432 0.485 0.468
O 0.901 0.363 0.210
O 0.339 0.033 0.674
O 0.337 0.642 0.672
O 0.201 0.894 0.795
O 0.469 0.770 0.543
O 0.071 0.769 0.534
O 0.603 0.900 0.803
O 0.836 0.892 0.668
O 0.835 0.281 0.672
O 0.976 0.032 0.546
O 0.704 0.151 0.799
O 0.094 0.144 0.813
O 0.580 0.012 0.535
K has 6 O at 2.54–2.78 Å; Tl has 5 or 6 O at 2.42–2.97 Å; Ag has 6 O at 2.49–2.69 Å; Hg has 3 O at 2.34–2.68 Å; Sb has 6 O at 1.93–2.05 Å.
Volume 13.84 Å³/atom. Energy +4.2 meV/atom.
By those neighbours, the K polyhedra share corners with one another and form chains; no two Tl share an anion; the Ag polyhedra share corners with one another and form isolated groups; the Hg polyhedra share corners with one another and form isolated groups; the Sb polyhedra share corners with one another and form a three-dimensional network. All the bonds between cations and anions together form a three-dimensional network.

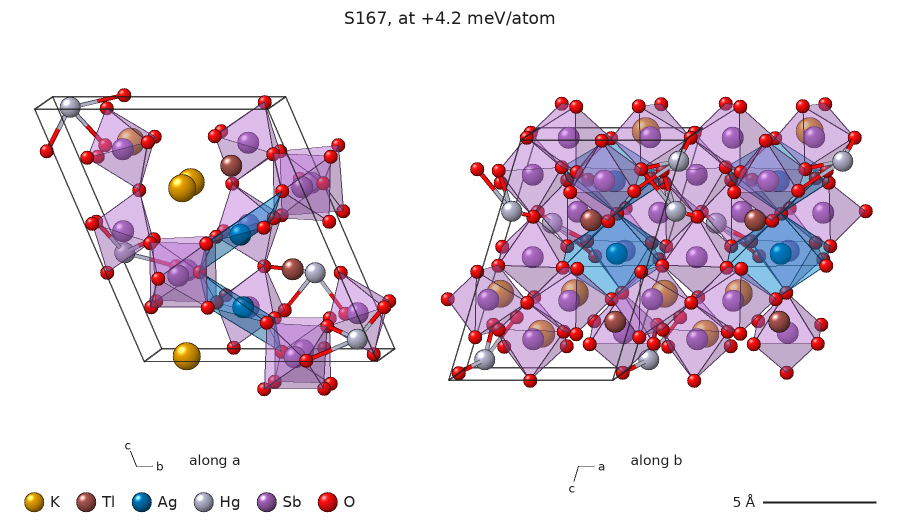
S167, at +4.2 meV/atom, seen along a (left) and along b (right), with its conventional cell outlined. Polyhedra are drawn round Ag and Sb, and the bonds of K and Tl are left out.

S175, with 60 atoms in the cell that was calculated:
P1; a 7.304, b 10.407, c 12.665, α 65.9, β 73.6, γ 90.0
K 0.571 0.418 0.880
K 0.286 0.135 0.014
K 0.450 0.764 0.678
K 0.887 0.775 0.677
Tl 0.850 0.054 0.005
Tl 0.126 0.949 0.778
Ag 0.934 0.789 0.173
Ag 0.242 0.119 0.509
Hg 0.451 0.300 0.261
Hg 0.709 0.627 0.420
Hg 0.894 0.494 0.304
Hg 0.247 0.413 0.390
Sb 0.748 0.627 0.013
Sb 0.920 0.287 0.174
Sb 0.080 0.456 0.846
Sb 0.249 0.622 0.014
Sb 0.077 0.957 0.345
Sb 0.238 0.627 0.514
Sb 0.416 0.791 0.177
Sb 0.577 0.961 0.344
Sb 0.413 0.291 0.677
Sb 0.579 0.957 0.845
Sb 0.741 0.122 0.514
Sb 0.909 0.293 0.676
O 0.512 0.946 0.011
O 0.496 0.549 0.020
O 0.682 0.157 0.214
O 0.294 0.352 0.807
O 0.907 0.350 0.806
O 0.091 0.145 0.214
O 0.867 0.561 0.885
O 0.112 0.438 0.151
O 0.002 0.700 0.009
O 0.000 0.299 0.010
O 0.257 0.555 0.888
O 0.748 0.437 0.141
O 0.823 0.268 0.343
O 0.828 0.894 0.340
O 0.044 0.476 0.538
O 0.635 0.689 0.142
O 0.240 0.686 0.141
O 0.415 0.482 0.549
O 0.198 0.896 0.214
O 0.473 0.761 0.471
O 0.325 0.022 0.350
O 0.334 0.644 0.346
O 0.588 0.902 0.214
O 0.065 0.767 0.475
O 0.160 0.613 0.679
O 0.162 0.223 0.676
O 0.371 0.810 0.882
O 0.957 0.016 0.476
O 0.563 0.014 0.477
O 0.757 0.814 0.881
O 0.528 0.228 0.549
O 0.793 0.102 0.806
O 0.661 0.364 0.678
O 0.660 0.970 0.679
O 0.920 0.231 0.547
O 0.396 0.097 0.809
K has 6 O at 2.56–2.74 Å; Tl has 5 or 6 O at 2.51–3.01 Å; Ag has 6 O at 2.48–2.79 Å; Hg has 2 or 3 O at 2.23–2.69 Å (uncounted ones from 2.74); Sb has 6 O at 1.93–2.02 Å.
Volume 13.93 Å³/atom. Energy +4.3 meV/atom.
By those neighbours, the K polyhedra share corners with one another and form chains; the Tl polyhedra share corners with one another and form isolated groups; no two Ag share an anion; no two Hg share an anion; the Sb polyhedra share corners with one another and form a three-dimensional network. All the bonds between cations and anions together form a three-dimensional network.

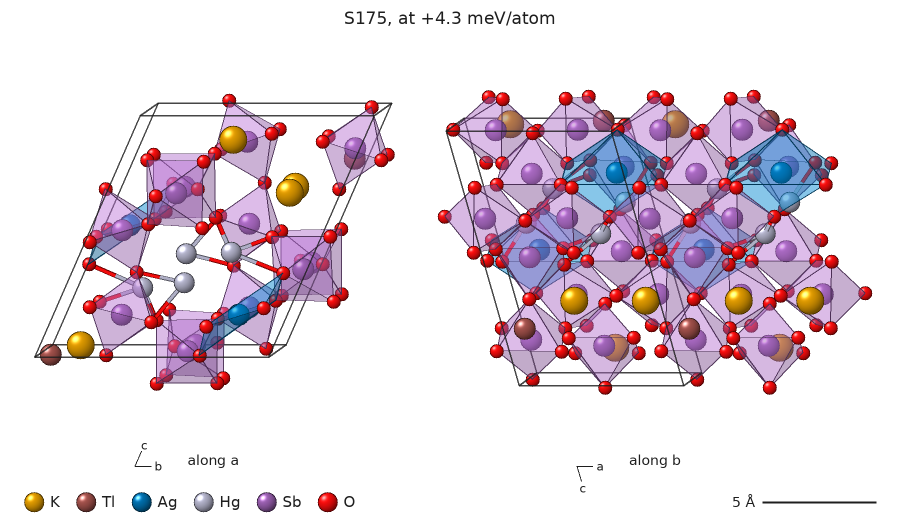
S175, at +4.3 meV/atom, seen along a (left) and along b (right), with its conventional cell outlined. Polyhedra are drawn round Ag and Sb, and the bonds of K and Tl are left out.

The lowest state's formation energy from the elements is -1.446 eV per atom. It lies at +11.8 meV/atom against the lowest mixture of the competing phases that were tried. At 0 K in this potential, K2TlAgHg2Sb6O18 is unstable against decomposition into Hg2Sb2O7, KSbO3, TlSbO3, KSb5O13, Ag7Hg3 and Ag5Hg3. In this potential, at 100 K K2TlAgHg2Sb6O18 is unstable, and would split into Ag5Hg3, Ag7Hg3, Hg2Sb2O7, KSb5O13, KSbO3 and TlSbO3; at 200 K it is unstable, and would split into Ag5Hg3, Ag7Hg3, Hg2Sb2O7, K2Sb4O11, KSbO3 and TlSbO3; at 300 K it is unstable, and would split into Ag5Hg8, Ag7Hg3, Hg2Sb2O7, K2Sb4O11, KSbO3 and TlSbO3; at 450 K it is unstable, and would split into Ag7Hg3, Hg, Hg2Sb2O7, K2Sb4O11, KSbO3 and TlSbO3; at 600 K it is unstable, and would split into Ag3Hg, Hg2Sb2O7, K2AgSb3O9, K2Sb4O11, TlSbO3 and Hg gas; at 750 and 900 K it is unstable, and would split into AgSbO3, Hg2Sb2O7, K2AgSb3O9, K2Sb4O11, TlSbO3 and Hg gas.
